# Growing a film: the amorphous limit and substrates: Se4Si3Cl4, polymorph S1

The nominal charges in Se4Si3Cl4 are Se +4, Si -4 and Cl -1.

Five copies of S1, of 110 atoms each, were melted in the learned potential at 3200 K, which is superheated and no melting point, and held there for 8 ps. Each liquid was relaxed as it stood, and also cooled from 2400 to 640 K at 55 K/ps and then relaxed.

To melt it, the crystal was expanded and heated in steps. The slowest element's mean square displacement in each step, as the median of the five, and then in each held liquid over its second half:
```
1200 K  0.61 Å²
1600 K  0.84 Å²
2000 K  1.53 Å²
2500 K  1.46 Å²
3200 K  12.32 Å²
in the liquids: 45.8 35.4 40.8 30.0 39.9 Å²
```

Energies in meV/atom at 0 K. Strongest Bragg peak (S1 has 0.90; above 0.5 not counted as a glass). Share of the nominal anions bonded to another one.
```
melt  quench   E - E(S1)  V/V(S1)  Bragg peak  paired anions
   1  at once     +283.7     1.21        0.23           0.89  not fully relaxed
   2  at once     +243.1     1.17        0.24           0.94
   3  at once     +279.0     1.13        0.20           0.90
   4  at once     +225.5     1.13        0.20           0.94
   5  at once     +264.2     1.12        0.21           0.97
   1  cooled      +119.7     1.19        0.27           0.91
   2  cooled      +109.4     1.13        0.21           0.91
   3  cooled      +111.6     1.15        0.25           0.91
   4  cooled      +143.9     1.14        0.18           0.94
   5  cooled      +133.0     1.15        0.20           0.94
at once: 5 glasses, lowest +225.5, mean +259.1, standard deviation 24.6
cooled: 5 glasses, lowest +109.4, mean +123.5, standard deviation 14.7
```

The samples are small and were cooled in picoseconds, so a real amorphous film would lie lower, and the limit is an upper bound. The standard deviation is between melts, and leaves out the error of the potential. Only lattices were compared, with nothing calculated of the interface or of reactions at it. Matches in large cells often arise by chance. The glasses have more bonds between anions than the crystal, so they aren't quite the same compound in another arrangement.

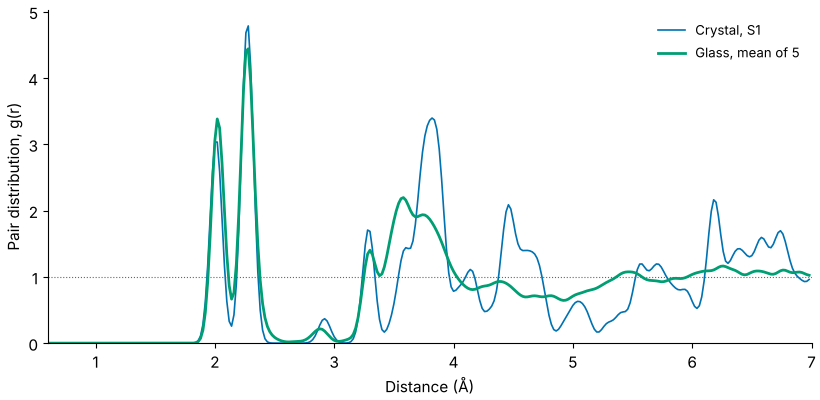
The pair distribution of all atoms in S1 and in the cooled glasses, broadened by 0.05 Å.

Each close polymorph's matches follow. Planes are indexed in the conventional cell on the first line, and a positive strain stretches the film.

```
S1: P-1, a b c 6.202 8.003 12.420, angles 98.3 91.3 90.0, from DFT
substrate  face        film plane  cells, film:substrate  area (Å²)  film's strains (%)
KCl        (0 0 1)     (0 1 0)                       1:4       77.6  +1.59 -0.76
BaF2       (0 0 1)     (0 1 0)                       1:4       76.0  +0.54 -1.79
LiF        (0 0 1)     (0 1 0)                      1:10       79.1  +2.54 +0.16
AlN        (0 0 0 1)   (0 0 1)                      2:12      100.0  +0.69 +0.02
SiC        (0 0 0 1)   (0 0 1)                      2:12       98.2  -0.20 -0.87
substrates that match: 5 of 29
```

```
S2: P1, a b c 6.201 7.990 12.495, angles 89.9 81.5 89.9, from DFT
substrate  face        film plane  cells, film:substrate  area (Å²)  film's strains (%)
AlN        (0 0 0 1)   (0 0 1)                      2:12      100.0  +0.85 +0.02
SiC        (0 0 0 1)   (0 0 1)                      2:12       98.2  -0.04 -0.86
Al2O3      (1 1 -2 0)  (1 0 1)                       1:3      106.6  +2.96 -1.05
substrates that match: 3 of 29
```

```
S6: P-1, a b c 6.193 8.004 12.796, angles 82.2 77.6 89.9, from DFT
substrate  face        film plane  cells, film:substrate  area (Å²)  film's strains (%)
LiF        (0 0 1)     (0 1 1)                      1:11       87.0  +1.97 -0.68
AlN        (0 0 0 1)   (0 0 1)                      2:12      100.0  +0.69 +0.15
SiC        (0 0 0 1)   (0 0 1)                      2:12       98.2  -0.20 -0.74
KCl        (0 0 1)     (0 1 -1)                      1:5       97.0  +1.10 -1.58
BaF2       (0 0 1)     (0 1 -1)                      1:5       95.0  +0.06 -2.60
substrates that match: 5 of 29
```

```
S5: P-1, a b c 6.201 7.984 12.581, angles 98.3 97.5 90.0, from DFT
substrate  face        film plane  cells, film:substrate  area (Å²)  film's strains (%)
AlN        (0 0 0 1)   (0 1 -1)                     1:10       83.3  +0.06 -2.73
SiC        (0 0 0 1)   (0 0 1)                      2:12       98.2  +0.02 -0.86
substrates that match: 2 of 29
```

```
S4: P-1, a b c 6.195 7.998 12.607, angles 97.8 97.8 90.0, from DFT
substrate  face        film plane  cells, film:substrate  area (Å²)  film's strains (%)
AlN        (0 0 0 1)   (0 0 1)                      2:12      100.0  +0.75 +0.13
SiC        (0 0 0 1)   (0 0 1)                      2:12       98.2  -0.15 -0.76
substrates that match: 2 of 29
```

```
S8: P1, a b c 6.181 12.486 16.160, angles 98.3 90.0 91.7, from DFT
substrate  face        film plane  cells, film:substrate  area (Å²)  film's strains (%)
KCl        (0 0 1)     (0 0 1)                       1:4       77.6  +1.89 -1.23
BaF2       (0 0 1)     (0 0 1)                       1:4       76.0  +0.84 -2.26
LiF        (0 0 1)     (0 0 1)                      1:10       79.1  +2.84 -0.32
AlN        (0 0 0 1)   (0 1 0)                      1:12      100.0  +0.35 -0.28
SiC        (0 0 0 1)   (0 1 0)                      1:12       98.2  -0.54 -1.16
substrates that match: 5 of 29
```

```
S9: P1, a b c 6.173 12.602 16.202, angles 81.7 90.0 82.2, from DFT
substrate  face        film plane  cells, film:substrate  area (Å²)  film's strains (%)
AlN        (0 0 0 1)   (0 1 0)                      1:12      100.0  +0.49 -0.53
SiC        (0 0 0 1)   (0 1 0)                      1:12       98.2  -0.40 -1.42
substrates that match: 2 of 29
```

```
S16: P1, a b c 6.202 8.045 13.060, angles 107.6 97.1 90.2, from DFT
substrate  face        film plane  cells, film:substrate  area (Å²)  film's strains (%)
SiC        (0 0 0 1)   (0 1 -1)                     1:10       81.8  +2.39 -0.90
AlN        (0 0 0 1)   (0 0 1)                      2:12      100.0  +0.24 -0.06
MgAl2O4    (0 0 1)     (1 0 0)                       1:3       97.5  +0.27 -2.86
substrates that match: 3 of 29
```

```
S37: C2, a b c 11.182 5.826 11.186, angles 90.0 119.5 90.0, from DFT
substrate  face        film plane  cells, film:substrate  area (Å²)  film's strains (%)
LiF        (0 0 1)     (1 1 -1)                      1:8       63.3  -0.20 -0.29
MgAl2O4    (0 0 1)     (0 0 1)                       2:2       65.0  +1.99 -2.12
Ge         (0 0 1)     (0 0 1)                       2:4       63.9  +1.13 -2.95
TiO2       (1 1 0)     (2 0 -1)                      2:6      114.8  +1.31 -0.17
substrates that match: 4 of 29
```

```
S42: Ccce, a b c 10.838 20.052 5.802, angles 90.0 90.0 90.0, from DFT
substrate  face        film plane  cells, film:substrate  area (Å²)  film's strains (%)
MgAl2O4    (0 0 1)     (1 1 0)                       1:2       65.0  +0.07 -1.72
Ge         (0 0 1)     (1 1 0)                       1:4       63.9  -0.78 -2.55
GaAs       (0 0 1)     (1 1 0)                       1:4       63.8  -0.86 -2.64
KTaO3      (0 0 1)     (1 1 0)                       1:4       63.4  -1.18 -2.95
Au         (1 1 1)     (1 0 0)                      1:16      116.6  +0.25 +0.00
TiO2       (1 1 0)     (1 3 0)                       1:6      114.8  +1.79 +1.72
substrates that match: 6 of 29
```

```
S43: P1, a b c 6.322 10.334 19.609, angles 88.9 86.7 85.5, from DFT
substrates that match: 0 of 29
```

```
S48: P1, a b c 6.344 10.266 10.379, angles 102.1 103.5 93.8, from DFT
substrate  face        film plane  cells, film:substrate  area (Å²)  film's strains (%)
MgO        (1 1 1)     (1 0 -1)                     1:14      106.3  -0.08 -1.46
LiF        (0 0 1)     (0 1 1)                      1:13      102.8  +2.94 -1.41
substrates that match: 2 of 29
```

Those substrates' conventional cells, in Å, as relaxed in r²SCAN+rVV10:
```
KCl      Fm-3m     6.230 6.230 6.230
BaF2     Fm-3m     6.166 6.166 6.166
LiF      Fm-3m     3.977 3.977 3.977
AlN      P6_3mc    3.101 3.101 4.969
SiC      P6_3mc    3.074 3.074 10.063
Al2O3    R-3c      4.750 4.750 12.962
MgAl2O4  Fd-3m     8.064 8.064 8.064
Ge       Fd-3m     5.654 5.654 5.654
TiO2     P4_2/mnm  4.583 4.583 2.951
GaAs     F-43m     5.649 5.649 5.649
KTaO3    Pm-3m     3.982 3.982 3.982
Au       Fm-3m     4.103 4.103 4.103
MgO      Fm-3m     4.187 4.187 4.187
```
